# The orderings of CaTi2V4O15 on framework F3

The nominal charges in CaTi2V4O15 are Ca +2, Ti +4, V +5 and O -2. This lists ways in which its elements can be arranged on one framework, each relaxed, atoms and cell together. These energies come from a learned interatomic potential, not from DFT, and are for static structures at zero pressure.

Framework F3 was taken from state S18. In its cell of 44 atoms, Ti and V share sites, which gives 495 arrangements. With the shared sites taken as alike it has space group C2/m, and 4 symmetry operations map the cell on itself. Symmetry leaves 135 distinct ones, and all were relaxed.

The mean cell, in Å and degrees: a 5.062, b 7.300, c 14.927, α 97.4, β 89.7, γ 109.1
Its other atoms, in fractional coordinates:
Ca 0.161 0.670 0.502
Ca 0.672 0.160 0.498
O 0.849 0.148 0.641
O 0.922 0.804 0.681
O 0.115 0.340 0.451
O 0.713 0.491 0.550
O 0.979 0.682 0.360
O 0.903 0.024 0.318
O 0.371 0.153 0.180
O 0.934 0.327 0.259
O 0.224 0.830 0.048
O 0.086 0.816 0.870
O 0.745 0.015 0.132
O 0.603 0.004 0.955
O 0.663 0.666 0.002
O 0.459 0.678 0.820
O 0.390 0.004 0.740
O 0.360 0.649 0.640
O 0.418 0.312 0.686
O 0.608 0.827 0.451
O 0.220 0.002 0.548
O 0.474 0.179 0.359
O 0.411 0.521 0.313
O 0.875 0.654 0.182
O 0.435 0.827 0.259
O 0.721 0.328 0.049
O 0.590 0.315 0.870
O 0.246 0.513 0.130
O 0.103 0.505 0.955
O 0.164 0.166 0.001
O 0.959 0.175 0.820
O 0.893 0.504 0.739
The shared sites:
1 0.393 0.736 0.934
2 0.184 0.759 0.763
3 0.627 0.559 0.654
4 0.204 0.271 0.346
5 0.429 0.097 0.065
6 0.148 0.574 0.235
7 0.903 0.232 0.935
8 0.681 0.260 0.765
9 0.125 0.064 0.654
10 0.703 0.766 0.345
11 0.926 0.597 0.065
12 0.649 0.073 0.237

Each line gives the elements on the shared sites in that order, the space group before relaxing if it isn't P1, the number of arrangements that symmetry makes the same as this one, the relaxed volume in Å³/atom, and the energy in meV per atom above the lowest state of CaTi2V4O15 that the search found. These are the 100 lowest of the 135, in no order.

Ti V V V Ti V V V V Ti Ti V, ×4, 11.70, +21.0
V V Ti V Ti Ti Ti V V V V V, ×4, 11.68, +26.6
V Ti Ti Ti V V V V V V V Ti, P-1, ×2, 12.10, +23.3
V V V V Ti Ti V Ti V V Ti V, ×4, 11.75, +24.6
V V V V V Ti Ti Ti V V Ti V, P-1, ×2, 11.83, +17.3
V V Ti V V V Ti V V V Ti Ti, ×4, 11.61, +33.0
V Ti V V V V V Ti Ti Ti V V, ×4, 11.85, +40.0
V Ti V V Ti V V Ti V V V Ti, ×4, 11.78, +33.4
V V V Ti V Ti Ti Ti V V V V, ×4, 11.69, +31.9
Ti V V Ti Ti V V V V Ti V V, ×4, 11.75, +36.2
V V V Ti Ti Ti V Ti V V V V, ×4, 11.68, +33.6
V Ti Ti V V Ti Ti V V V V V, ×4, 11.85, +32.6
Ti Ti V V Ti V Ti V V V V V, ×4, 11.91, +9.3
Ti V V Ti V Ti V V V V V Ti, ×4, 11.94, +28.3
V V V V V Ti V Ti Ti V V Ti, ×4, 11.93, +37.5
V V V V V V Ti V Ti Ti Ti V, P-1, ×2, 11.57, +34.4
V Ti V Ti V V Ti V V V V Ti, ×4, 11.81, +29.7
V Ti V V V V Ti V V V Ti Ti, P-1, ×2, 11.73, +28.1
V V V Ti Ti V Ti V V V V Ti, ×4, 11.85, +38.1
Ti V V Ti Ti V V Ti V V V V, ×4, 11.63, +32.2
Ti Ti V V V V V Ti V V Ti V, ×4, 11.94, +24.1
V Ti V V Ti V Ti V Ti V V V, ×4, 11.79, +20.8
Ti Ti Ti V V V Ti V V V V V, ×4, 11.79, +24.4
V Ti V V Ti V V V V Ti V Ti, ×4, 11.71, +35.8
V V V Ti V Ti Ti V V Ti V V, ×4, 11.82, +35.7
V V Ti V V Ti V Ti V Ti V V, ×4, 11.94, +34.6
V V V V V Ti Ti V V Ti Ti V, ×4, 11.82, +23.4
Ti Ti V Ti V V V Ti V V V V, ×4, 11.67, +35.1
V Ti V V V V V V Ti Ti V Ti, P-1, ×2, 11.81, +43.6
V Ti V V V Ti V V V V Ti Ti, ×4, 11.77, +35.3
V V V V Ti Ti V V V V Ti Ti, Cm, ×2, 11.87, +17.0
Ti V V V V V V Ti Ti V Ti V, ×4, 12.01, +11.5
V V Ti V Ti V V Ti V V Ti V, ×4, 11.73, +33.6
Ti V Ti V V V Ti V Ti V V V, Cm, ×2, 11.79, +32.9
Ti V Ti V V V V V V Ti V Ti, ×4, 11.67, +43.5
V V V V Ti V Ti V V Ti Ti V, ×4, 11.76, +18.6
V Ti V V Ti V V V V Ti Ti V, ×4, 11.61, +34.0
V Ti V V V Ti Ti V Ti V V V, ×4, 11.72, +40.3
V V V Ti Ti V Ti V V Ti V V, ×4, 11.86, +33.2
V Ti V V V Ti V V V Ti V Ti, ×4, 11.91, +41.0
V Ti V V Ti Ti V V Ti V V V, ×4, 11.64, +42.2
V Ti Ti V V V V Ti V Ti V V, ×4, 11.87, +40.9
V V V Ti Ti V Ti Ti V V V V, ×4, 11.65, +41.2
Ti Ti V V Ti V V V Ti V V V, ×4, 11.73, +29.3
V Ti V V V V Ti Ti V V Ti V, ×4, 11.82, +23.8
V Ti V V Ti V V Ti V V Ti V, Cm, ×2, 11.82, +31.2
V V Ti Ti V V Ti V V V Ti V, P-1, ×2, 11.54, +38.9
V Ti V Ti V V Ti Ti V V V V, ×4, 11.66, +35.7
Ti V V V V V Ti V V V Ti Ti, ×4, 11.90, +15.4
Ti V V V V V V V Ti Ti Ti V, ×4, 11.59, +41.6
V V Ti V V Ti Ti V Ti V V V, ×4, 11.74, +42.5
V V V V V Ti V Ti Ti V Ti V, ×4, 11.90, +21.7
Ti V V Ti V V Ti V V V V Ti, ×4, 11.93, +25.7
Ti V Ti V Ti V V V V V V Ti, ×4, 11.67, +26.3
Ti V Ti V V V Ti V V V V Ti, ×4, 11.63, +31.3
Ti V V V V V V Ti V V Ti Ti, P-1, ×2, 11.80, +27.6
V V V Ti Ti Ti V V Ti V V V, ×4, 11.66, +43.5
V V V Ti V Ti V V V Ti V Ti, Cm, ×2, 12.35, +26.6
Ti V V Ti V V V Ti V V V Ti, ×4, 11.80, +33.7
V Ti V V Ti Ti V V V V V Ti, ×4, 11.77, +34.8
V Ti Ti V V V Ti Ti V V V V, ×4, 12.01, +21.8
V V Ti V Ti V Ti Ti V V V V, ×4, 11.88, +38.0
V Ti V Ti Ti V Ti V V V V V, ×4, 11.72, +25.7
V V V V Ti Ti V V Ti Ti V V, ×4, 11.78, +32.2
Ti V V V Ti Ti V V V V Ti V, ×4, 11.90, +17.3
Ti Ti V V V Ti V V V V Ti V, P-1, ×2, 11.74, +44.1
Ti V V Ti Ti Ti V V V V V V, ×4, 11.72, +32.2
V Ti V V V Ti V Ti Ti V V V, ×4, 11.88, +40.7
V Ti Ti V V V Ti V V V Ti V, ×4, 11.91, +24.6
Ti V V Ti V V Ti V Ti V V V, ×4, 11.55, +40.5
V V Ti V V Ti Ti V V V V Ti, ×4, 11.62, +41.3
Ti V V V Ti V V V Ti V Ti V, ×4, 11.74, +20.5
Ti V Ti V V V V Ti Ti V V V, ×4, 11.85, +34.3
V V V Ti V Ti V Ti V Ti V V, ×4, 11.92, +40.8
Ti Ti V V Ti V V V V V Ti V, ×4, 11.89, +17.0
V Ti V V Ti V V Ti Ti V V V, ×4, 11.86, +34.0
Ti Ti Ti V V V V Ti V V V V, ×4, 11.92, +25.7
Ti V V Ti Ti V Ti V V V V V, ×4, 11.75, +19.9
Ti V V V Ti V Ti V V V Ti V, C2/m, ×1, 12.06, +1.0
V V Ti V Ti Ti V V V Ti V V, ×4, 11.77, +33.2
Ti Ti V Ti V V Ti V V V V V, ×4, 11.64, +29.5
V V Ti V V Ti Ti V V Ti V V, ×4, 11.73, +34.8
V V V V V Ti V Ti V Ti Ti V, ×4, 11.82, +31.0
V V Ti V Ti V V V Ti V Ti V, Cm, ×2, 11.72, +39.8
V V V V V V V Ti Ti Ti Ti V, ×4, 11.77, +30.8
Ti V V V V Ti V V Ti V Ti V, ×4, 11.66, +38.1
V V Ti V Ti Ti V V V V Ti V, ×4, 11.62, +29.7
V V V V Ti V V Ti V V Ti Ti, ×4, 11.78, +26.9
V V V V V V Ti Ti V V Ti Ti, ×4, 11.75, +25.8
Ti V V V Ti V V V Ti V V Ti, ×4, 11.62, +28.7
V Ti Ti V V V Ti V V V V Ti, ×4, 11.82, +25.5
V Ti V V V V V Ti V V Ti Ti, ×4, 11.74, +41.4
Ti V Ti Ti V V Ti V V V V V, ×4, 11.54, +37.6
V V Ti V V V Ti Ti Ti V V V, ×4, 12.10, +40.7
V V V V Ti V V V V Ti Ti Ti, ×4, 11.72, +27.0
V V V V V Ti Ti V Ti V V Ti, ×4, 11.67, +40.6
Ti V Ti V Ti V V V V Ti V V, ×4, 11.56, +39.3
V V Ti V Ti Ti V Ti V V V V, ×4, 11.67, +36.2
V Ti V V Ti V Ti V V V V Ti, ×4, 11.81, +22.4
V Ti V V V V Ti V Ti Ti V V, ×4, 11.65, +42.1

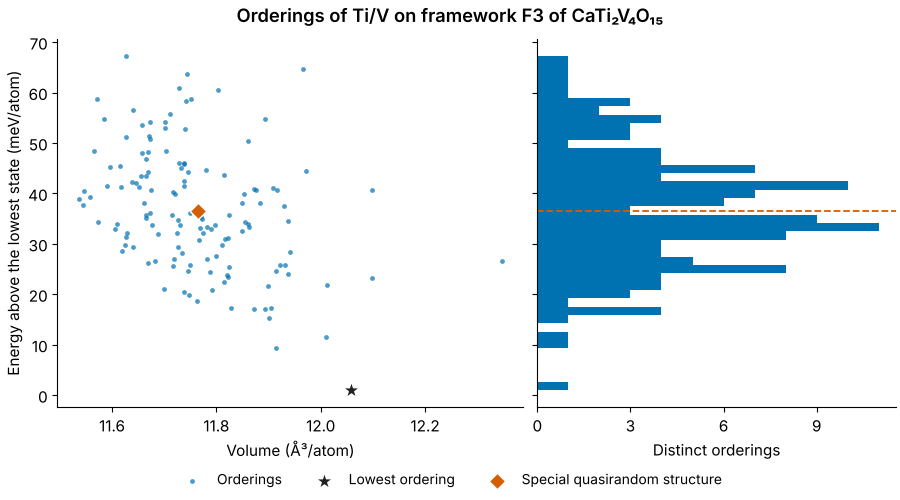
The 135 distinct orderings of Ti/V in the 44-atom cell of framework F3 lie from +1.0 to +67.2 meV/atom once relaxed. The special quasirandom structure lies at +36.6. The mean over all arrangements is +36.5.
